# The vibrations of Mn2Cu2Sn2O9

The nominal charges in Mn2Cu2Sn2O9 are Mn +4, Cu +1, Sn +4 and O -2. These are the harmonic vibrations of its low states, in a learned interatomic potential.

## S1, at 0.0 meV/atom

Harmonic phonons, in a supercell of 60 atoms: the mean frequency is 11.11 THz and the highest 23.51 THz.
At the few wave vectors tested for instability, no mode lies below 0.3i THz.
The zero-point energy is 68.9 meV/atom. The vibrational free energy is 43.7 meV/atom at 300 K and -157.1 at 900 K, with entropies of 2.21 and 5.14 k per atom.

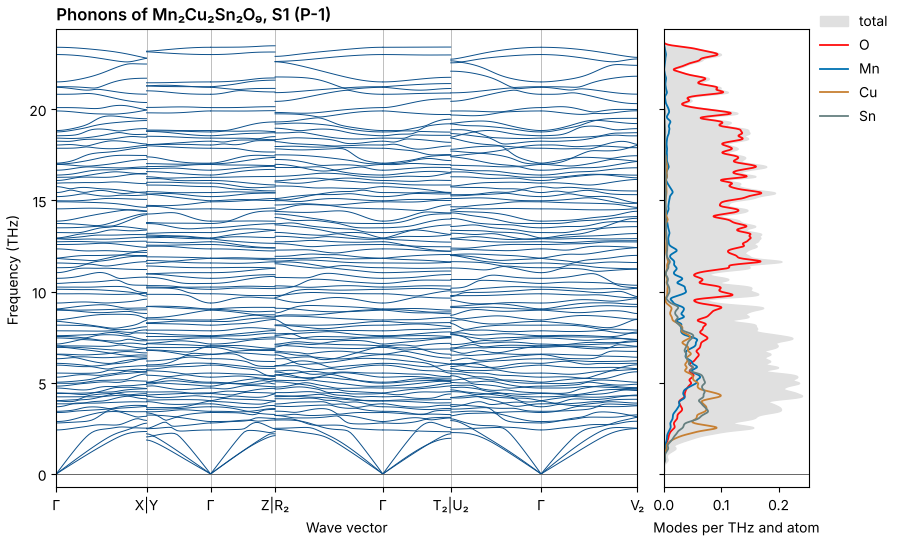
The phonon dispersion of S1, the lowest state, and its density of states by element, from finite displacements in a supercell of 960 atoms in the learned potential, with no splitting of longitudinal and transverse optical modes at Γ. No branch is imaginary. The top tenth of the frequency range, which ends near 23.5 THz, is 93% O by kinetic energy, and the lowest 15% of the modes are 40% Cu and 33% Sn.

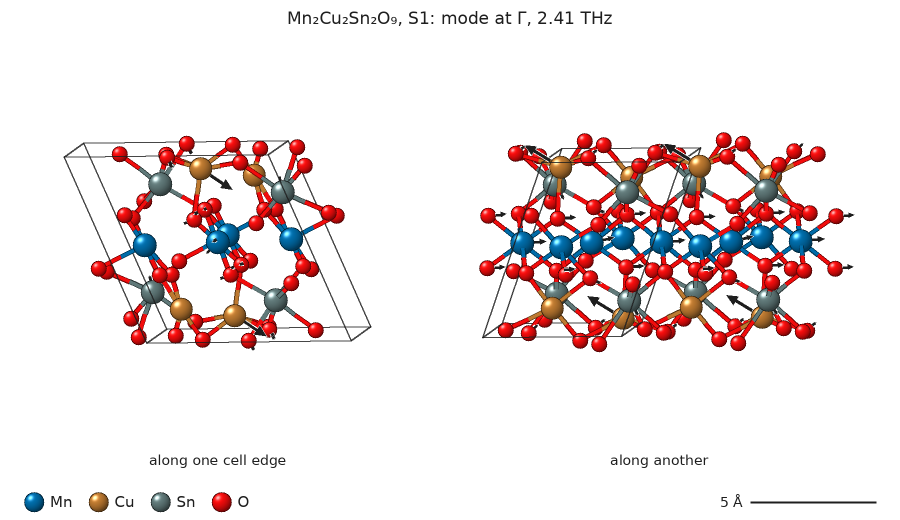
The lowest optical mode at Γ, in S1: 2.41 THz (80 cm⁻¹). By kinetic energy it is 79% Cu. The arrows give the atoms' displacements, much enlarged and seen along two edges of the cell. Those under 15% of the largest are left out.

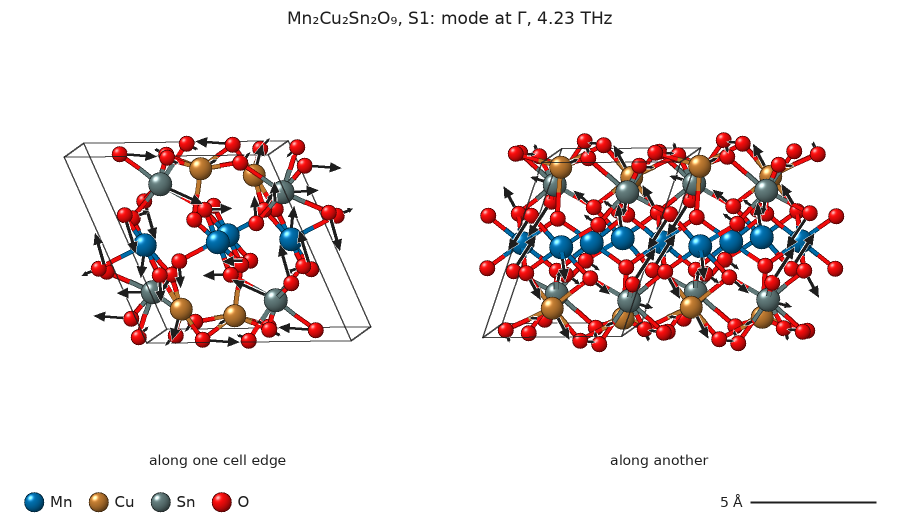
The mode at Γ in which Sn carries most of the motion, in S1: 4.23 THz (141 cm⁻¹). By kinetic energy it is 64% Sn, 16% O and 13% Cu. The arrows give the atoms' displacements, much enlarged and seen along two edges of the cell. Those under 15% of the largest are left out.

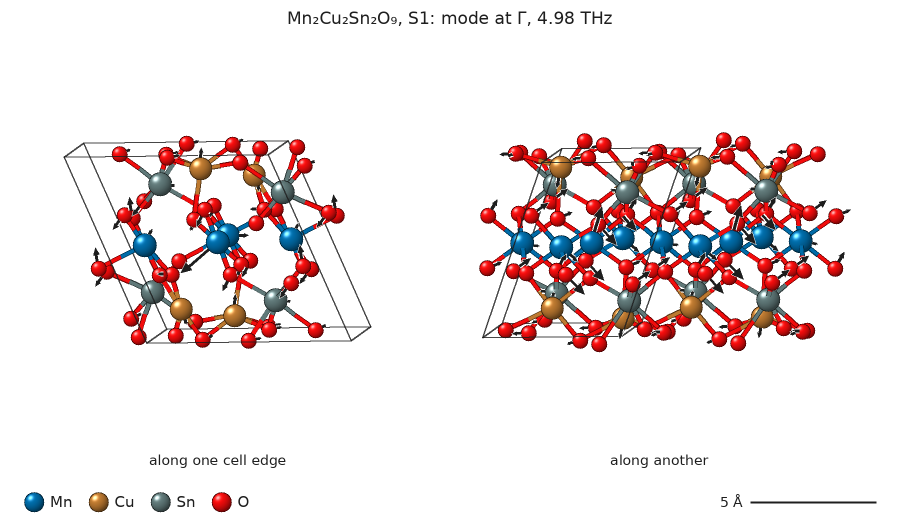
The mode at Γ in which Mn carries most of the motion, in S1: 4.98 THz (166 cm⁻¹). By kinetic energy it is 58% Mn, 21% O and 11% Cu. The arrows give the atoms' displacements, much enlarged and seen along two edges of the cell. Those under 15% of the largest are left out.

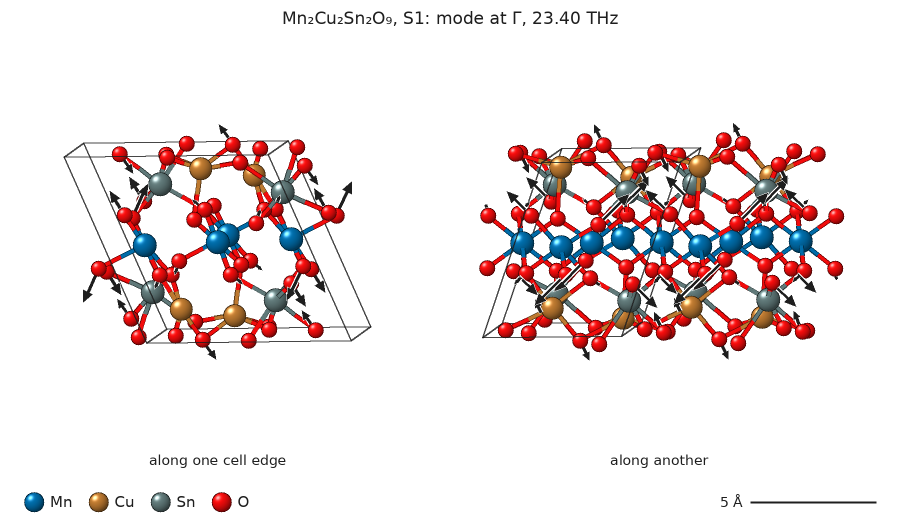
The highest mode at Γ, in S1: 23.40 THz (780 cm⁻¹). By kinetic energy it is 96% O. The arrows give the atoms' displacements, much enlarged and seen along two edges of the cell. Those under 15% of the largest are left out.
